# Band edges against the vacuum: Be3V3Cu2IO12, polymorph S1

The nominal charges in Be3V3Cu2IO12 are Be +2, V +5, Cu +2, I -1 and O -2.

## Set-up

The slabs are cut from polymorph S1, as DFT relaxed it. Some spins start up and the others down, as in the crystal's lowest order. No other order or filling of the orbitals was tried in the slabs. U is 3.4 eV on Cu, as calculated for this crystal. The crystal's cell and atoms were relaxed without U, and are kept. The slabs are those of the surface energies, with the same indices.

A crystal's levels have no zero of their own, so a slab ties them to the vacuum. A thin slab's own levels are moved by its faces and by confinement, so the crystal's edges are carried into it instead, by the potential at the cores of the atoms in its middle. The ionisation energy runs from the valence top to the vacuum, and the electron affinity from the conduction bottom. Both depend on the face, through its dipole.

## The crystal

In r²SCAN+rVV10+U on a 2×2×2 mesh, VASP printed the potential at each atom's core, and the levels at the k-points of the two edges:

```
 average (electrostatic) potential at core
       1 -35.8329       2 -35.8329       3 -36.1113       4 -35.8329       5 -35.8329
       6 -36.1113       7-121.3766       8-121.3766       9-120.9811      10-120.9811
      11-121.3390      12-121.3390      13-121.4664      14-121.4664      15-121.0951
      16-121.0951      17-121.4294      18-121.4294      19-121.3766      20-121.3766
      21-120.9811      22-120.9811      23-121.3390      24-121.3390      25-121.4664
      26-121.4664      27-121.0951      28-121.0951      29-121.4294      30-121.4294
      31-105.2636      32-105.2636      33-104.9677      34-105.2636      35-105.2636
      36-104.9677      37-100.0538      38-100.0538      39-100.0538      40-100.0538
      41 -97.1922      42 -97.1922

 spin component 1
 k-point     4 :       0.0000    0.0000    0.5000
  band No.  band energies     occupation 
    160       1.6067      1.00000
    161       2.0108      1.00000
    162       2.1267      1.00000
    163       3.5759      0.00000
    164       3.8010      0.00000
    165       4.7446      0.00000
```

The highest filled level is 2.127 eV and the lowest empty one 3.576, on the crystal's own zero. The gap on this mesh is 1.449 eV.

## The (110) face

The slab has 84 atoms in 2 repeats of the crystal, and as cut is 12.4 Å thick. No thicker one was run in DFT.

This is VASP's electrostatic energy of an electron, averaged over planes, on the slab's own zero. Each pair is a height above the slab's middle in Å and the energy in eV.

```
−12.98 3.338; −12.48 3.338; −11.98 3.338; −11.48 3.338; −10.98 3.338; −10.48 3.338; −9.98 3.337; −9.48 3.337; −8.98 3.335; −8.48 3.329; −7.98 3.301; −7.48 3.160; −6.98 2.370; −6.48 0.212; −5.98 0.396; −5.48 1.579; −4.98 0.471; −4.48 −2.155; −3.98 −5.390; −3.48 −3.734; −2.98 −9.210; −2.48 −6.863; −1.98 −4.506; −1.48 −4.944; −0.98 −3.624; −0.48 −4.753; 0.02 −4.111; 0.52 −4.801; 1.02 −3.715; 1.52 −5.113; 2.02 −4.630; 2.52 −7.691; 3.02 −9.032; 3.52 −3.728; 4.02 −5.409; 4.52 −2.741; 5.02 −1.686; 5.52 0.948; 6.02 1.539; 6.52 0.497; 7.02 1.550; 7.52 3.052; 8.02 3.701; 8.52 3.823; 9.02 3.848; 9.52 3.853; 10.02 3.853; 10.52 3.853; 11.02 3.853; 11.52 3.853; 12.02 3.853; 12.52 3.853; 13.02 3.853
```

The vacuum level, read 1.5 Å from the cell's edge, is 3.338 eV below the slab and 3.853 above it. It changes by 0.000 eV over the next 0.7 Å inward.

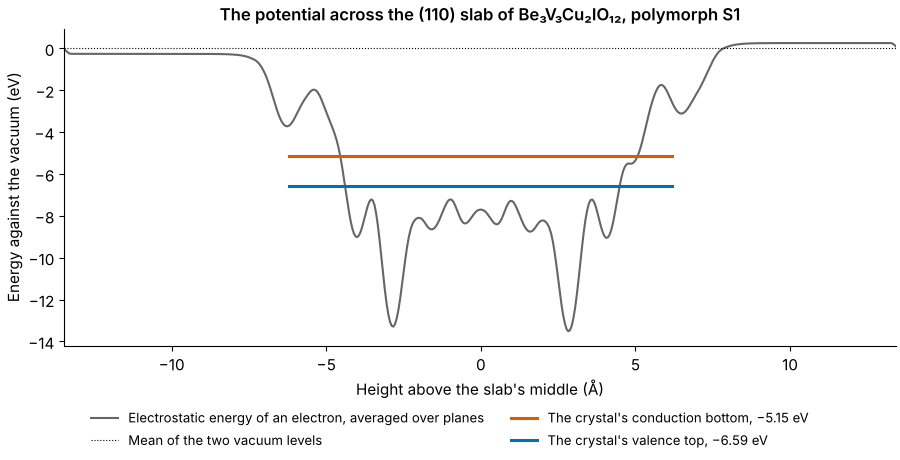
The potential across the (110) slab in r²SCAN+rVV10+U, with the crystal's band edges placed on it. The step at the cell's edge is the dipole correction.

VASP printed the potential at each atom's core, and the levels at the k-points of the slab's highest filled one and its lowest empty one:

```
 average (electrostatic) potential at core
       1 -40.8593       2 -41.5449       3 -40.7577       4 -40.9923       5 -41.0953
       6 -40.8853       7 -41.0163       8 -41.2196       9 -41.0085      10 -40.9849
      11 -41.3324      12 -41.2158      13-127.6101      14-125.7058      15-125.9589
      16-126.9030      17-126.6528      18-126.9885      19-125.6702      20-126.7890
      21-125.6797      22-126.5482      23-125.9914      24-126.1230      25-126.0513
      26-125.9807      27-126.7489      28-125.8414      29-126.6584      30-126.0100
      31-126.5550      32-126.4970      33-126.3857      34-126.1775      35-126.5134
      36-126.1438      37-126.3698      38-126.5480      39-126.5907      40-126.4884
      41-126.4303      42-126.4920      43-126.3624      44-126.6197      45-126.2263
      46-126.7840      47-126.5463      48-126.1960      49-126.3039      50-126.5359
      51-126.5739      52-126.1657      53-125.9613      54-126.0449      55-125.9165
      56-126.5416      57-126.2241      58-126.8986      59-126.2407      60-125.7671
      61-110.7944      62-109.4483      63-110.6342      64-110.0569      65-109.7889
      66-110.4108      67-110.3518      68-110.1358      69-110.5181      70-110.5271
      71-109.9497      72-109.5704      73-105.4393      74-105.5310      75-105.0147
      76-105.0463      77-105.5077      78-102.4663      79-104.6829      80-102.1583
      81-104.5506      82-102.1962      83-102.6989      84-102.5609

 spin component 2
 k-point     1 :       0.0000    0.0000    0.0000
  band No.  band energies     occupation 
    322      -2.9911      1.00000
    323      -2.9597      1.00000
    324      -1.9671      0.76183
    325      -1.8184      0.00000
    326      -1.5993      0.00000
    327      -1.2701      0.00000

 spin component 1
 k-point     2 :       0.3333    0.0000    0.0000
  band No.  band energies     occupation 
    322      -3.0809      1.00000
    323      -3.0339      1.00000
    324      -2.9742      1.00000
    325      -1.9295      0.14407
    326      -1.7474      0.00000
    327      -1.5987      0.00000
```

The potential at each atom's core, in eV, is compared with that at the same site of the crystal. The atoms marked as inner give the shift between the two zeros, and the others show how far the face's influence reaches.

| Atom | Height (Å) | In the slab | In the crystal | Shift | Inner |
| --- | --- | --- | --- | --- | --- |
| O 13 | −6.35 | −127.610 | −121.339 | −6.271 |  |
| I 81 | −6.19 | −104.551 | −97.192 | −7.358 |  |
| O 14 | −4.87 | −125.706 | −121.466 | −4.239 |  |
| V 61 | −4.70 | −110.794 | −105.264 | −5.531 |  |
| O 20 | −4.31 | −126.789 | −121.466 | −5.323 |  |
| Be 1 | −4.20 | −40.859 | −35.833 | −5.026 |  |
| O 17 | −4.10 | −126.653 | −120.981 | −5.672 |  |
| O 15 | −4.10 | −125.959 | −121.095 | −4.864 |  |
| O 19 | −4.08 | −125.670 | −121.339 | −4.331 |  |
| O 16 | −4.00 | −126.903 | −121.429 | −5.474 |  |
| O 18 | −4.00 | −126.989 | −121.377 | −5.612 |  |
| Cu 73 | −3.65 | −105.439 | −100.054 | −5.386 |  |
| V 62 | −3.58 | −109.448 | −105.264 | −4.185 |  |
| Be 2 | −3.44 | −41.545 | −35.833 | −5.712 |  |
| O 21 | −3.02 | −125.680 | −121.377 | −4.303 |  |
| O 22 | −2.97 | −126.548 | −121.095 | −5.453 |  |
| O 26 | −2.90 | −125.981 | −120.981 | −5.000 |  |
| O 23 | −2.86 | −125.991 | −120.981 | −5.010 |  |
| O 24 | −2.84 | −126.123 | −121.429 | −4.694 |  |
| O 25 | −2.82 | −126.051 | −121.429 | −4.622 |  |
| Be 4 | −2.78 | −40.992 | −36.111 | −4.881 |  |
| Be 3 | −2.78 | −40.758 | −36.111 | −4.646 |  |
| V 64 | −2.77 | −110.057 | −104.968 | −5.089 |  |
| O 27 | −2.76 | −126.749 | −121.095 | −5.654 |  |
| V 63 | −2.76 | −110.634 | −104.968 | −5.667 |  |
| O 28 | −2.42 | −125.841 | −121.377 | −4.465 |  |
| V 65 | −2.08 | −109.789 | −105.264 | −4.525 | yes |
| Be 5 | −2.03 | −41.095 | −35.833 | −5.262 | yes |
| Cu 74 | −1.85 | −105.531 | −100.054 | −5.477 | yes |
| O 29 | −1.85 | −126.658 | −121.466 | −5.192 | yes |
| O 30 | −1.78 | −126.010 | −121.339 | −4.671 | yes |
| O 31 | −1.49 | −126.555 | −121.377 | −5.178 | yes |
| O 32 | −1.41 | −126.497 | −120.981 | −5.516 | yes |
| O 33 | −1.34 | −126.386 | −121.429 | −4.956 | yes |
| O 34 | −1.27 | −126.177 | −121.095 | −5.082 | yes |
| Be 6 | −0.98 | −40.885 | −35.833 | −5.052 | yes |
| V 66 | −0.97 | −110.411 | −105.264 | −5.147 | yes |
| O 35 | −0.66 | −126.513 | −121.339 | −5.174 | yes |
| O 36 | −0.65 | −126.144 | −121.466 | −4.677 | yes |
| Cu 75 | −0.51 | −105.015 | −100.054 | −4.961 | yes |
| I 82 | 0.00 | −102.196 | −97.192 | −5.004 | yes |
| I 83 | 0.00 | −102.699 | −97.192 | −5.507 | yes |
| Cu 76 | 0.51 | −105.046 | −100.054 | −4.993 | yes |
| O 37 | 0.65 | −126.370 | −121.466 | −4.903 | yes |
| O 38 | 0.66 | −126.548 | −121.339 | −5.209 | yes |
| V 67 | 0.97 | −110.352 | −105.264 | −5.088 | yes |
| Be 7 | 0.98 | −41.016 | −35.833 | −5.183 | yes |
| O 39 | 1.27 | −126.591 | −121.095 | −5.496 | yes |
| O 40 | 1.34 | −126.488 | −121.429 | −5.059 | yes |
| O 41 | 1.41 | −126.430 | −120.981 | −5.449 | yes |
| O 42 | 1.49 | −126.492 | −121.377 | −5.115 | yes |
| O 43 | 1.78 | −126.362 | −121.339 | −5.023 | yes |
| O 44 | 1.85 | −126.620 | −121.466 | −5.153 | yes |
| Cu 77 | 1.85 | −105.508 | −100.054 | −5.454 | yes |
| Be 8 | 2.03 | −41.220 | −35.833 | −5.387 | yes |
| V 68 | 2.08 | −110.136 | −105.264 | −4.872 | yes |
| O 45 | 2.43 | −126.226 | −121.377 | −4.850 |  |
| O 46 | 2.72 | −126.784 | −121.095 | −5.689 |  |
| V 70 | 2.75 | −110.527 | −104.968 | −5.559 |  |
| V 69 | 2.76 | −110.518 | −104.968 | −5.550 |  |
| Be 9 | 2.77 | −41.008 | −36.111 | −4.897 |  |
| O 48 | 2.81 | −126.196 | −121.429 | −4.767 |  |
| O 50 | 2.84 | −126.536 | −120.981 | −5.555 |  |
| O 49 | 2.85 | −126.304 | −121.429 | −4.874 |  |
| O 47 | 2.90 | −126.546 | −120.981 | −5.565 |  |
| Be 10 | 2.90 | −40.985 | −36.111 | −4.874 |  |
| O 51 | 2.94 | −126.574 | −121.095 | −5.479 |  |
| O 52 | 3.07 | −126.166 | −121.377 | −4.789 |  |
| Be 11 | 3.41 | −41.332 | −35.833 | −5.499 |  |
| Cu 78 | 3.53 | −102.466 | −100.054 | −2.413 |  |
| V 71 | 3.57 | −109.950 | −105.264 | −4.686 |  |
| O 54 | 3.97 | −126.045 | −121.339 | −4.706 |  |
| O 58 | 4.13 | −126.899 | −121.095 | −5.803 |  |
| O 55 | 4.13 | −125.916 | −121.377 | −4.540 |  |
| O 56 | 4.14 | −126.542 | −120.981 | −5.561 |  |
| Be 12 | 4.16 | −41.216 | −35.833 | −5.383 |  |
| O 57 | 4.18 | −126.224 | −121.429 | −4.795 |  |
| O 53 | 4.20 | −125.961 | −121.466 | −4.495 |  |
| V 72 | 4.78 | −109.570 | −105.264 | −4.307 |  |
| O 59 | 4.94 | −126.241 | −121.466 | −4.774 |  |
| Cu 80 | 5.05 | −102.158 | −100.054 | −2.105 |  |
| Cu 79 | 5.18 | −104.683 | −100.054 | −4.629 |  |
| O 60 | 6.37 | −125.767 | −121.339 | −4.428 |  |
| I 84 | 6.73 | −102.561 | −97.192 | −5.369 |  |

The 30 inner atoms' mean shift is −5.126 eV, with a scatter of 0.244 about a slope that, if it went on, would drop 0.24 eV from the middle to a side.

So the crystal's valence top lies at 2.127 + (−5.126) = −2.999 eV on the slab's zero. The ionisation energy is 3.596 − (−2.999) = 6.595 eV, as the mean of 6.34 below and 6.85 above. The electron affinity is that less the gap, 6.595 − 1.449 = 5.146 eV.

At each point of the relaxation the driver returned the mean vacuum level and the held cores' mean potential, in eV.

| Point | Vacuum | Cores | Difference |
| --- | --- | --- | --- |
| 1 | 3.631 | −108.508 | 112.139 |
| 2 | 3.631 | −108.518 | 112.149 |
| 3 | 3.596 | −108.458 | 112.054 |

For both energies the error in eV is 0.244 for the inner cores' scatter, 0.236 for the field inside and 0.095 for the last step of the relaxation, which combine as √(0.244² + 0.236² + 0.095²) = 0.353. The slab's highest filled level lies 1.03 eV above the crystal's valence top. Within the atoms' spheres it is 74% Cu d, 13% O p and 8% V d, with 9% on the 20% of the atoms that lie within 2.5 Å of the outermost. The slab's lowest empty level lies 0.38 eV below the crystal's conduction bottom. Within the atoms' spheres it is 66% Cu d, 13% O p and 13% V d, with 18% on the 20% of the atoms that lie within 2.5 Å of the outermost.

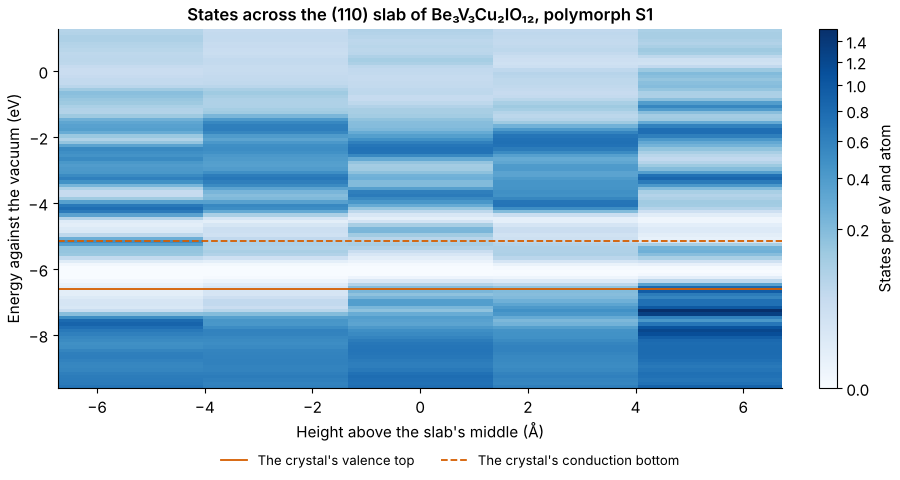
The density of states in slices across the (110) slab in r²SCAN+rVV10+U, counting only what lies within the atoms' spheres, with each atom shared between its two nearest slices. It comes from a 3×2×1 mesh with each level broadened by a Gaussian of 0.1 eV, so edges are blurred and a wide band can show false dips. The colour scale is stretched at its low end, so that faint states show.

These are the states per eV and atom near the edges, by slices of height in Å. Energies are in eV from the crystal's valence top.

| Energy | −6.7 to −4.0 | −4.0 to −1.3 | −1.3 to 1.3 | 1.3 to 4.0 | 4.0 to 6.7 |
| --- | --- | --- | --- | --- | --- |
| −2.37 | 0.557 | 0.587 | 0.633 | 0.510 | 0.676 |
| −2.17 | 0.592 | 0.603 | 0.655 | 0.539 | 0.752 |
| −1.97 | 0.622 | 0.589 | 0.700 | 0.566 | 0.804 |
| −1.77 | 0.498 | 0.533 | 0.705 | 0.597 | 0.795 |
| −1.57 | 0.519 | 0.519 | 0.647 | 0.525 | 0.821 |
| −1.37 | 0.609 | 0.588 | 0.528 | 0.468 | 1.120 |
| −1.17 | 0.773 | 0.503 | 0.411 | 0.375 | 1.049 |
| −0.97 | 0.795 | 0.436 | 0.356 | 0.212 | 0.424 |
| −0.77 | 0.183 | 0.197 | 0.285 | 0.422 | 1.305 |
| −0.57 | 0.015 | 0.040 | 0.221 | 0.413 | 0.995 |
| −0.37 | 0.018 | 0.055 | 0.376 | 0.259 | 0.748 |
| −0.17 | 0.005 | 0.018 | 0.167 | 0.188 | 0.646 |
| 0.03 | 0.004 | 0.017 | 0.193 | 0.161 | 0.827 |
| 0.23 | 0.000 | 0.001 | 0.014 | 0.011 | 0.064 |
| 0.43 | 0.000 | 0.000 | 0.000 | 0.000 | 0.000 |
| 0.63 | 0.000 | 0.000 | 0.000 | 0.000 | 0.000 |
| 0.83 | 0.007 | 0.004 | 0.001 | 0.019 | 0.029 |
| 1.03 | 0.139 | 0.084 | 0.016 | 0.097 | 0.185 |
| 1.23 | 0.158 | 0.089 | 0.085 | 0.091 | 0.242 |
| 1.43 | 0.494 | 0.094 | 0.097 | 0.061 | 0.018 |
| 1.63 | 0.061 | 0.029 | 0.124 | 0.026 | 0.005 |
| 1.83 | 0.010 | 0.035 | 0.217 | 0.038 | 0.010 |
| 2.03 | 0.009 | 0.005 | 0.024 | 0.004 | 0.001 |
| 2.23 | 0.350 | 0.103 | 0.016 | 0.039 | 0.006 |
| 2.43 | 0.770 | 0.508 | 0.153 | 0.495 | 0.080 |
| 2.63 | 0.365 | 0.362 | 0.432 | 0.701 | 0.123 |
| 2.83 | 0.048 | 0.187 | 0.653 | 0.471 | 0.080 |
| 3.03 | 0.096 | 0.344 | 0.362 | 0.457 | 0.205 |
| 3.23 | 0.467 | 0.618 | 0.200 | 0.448 | 0.660 |
| 3.43 | 0.522 | 0.638 | 0.248 | 0.339 | 0.736 |
| 3.63 | 0.411 | 0.393 | 0.122 | 0.407 | 0.196 |
| 3.83 | 0.428 | 0.372 | 0.154 | 0.326 | 0.080 |

## The alignment

| Face | Ionisation energy, r²SCAN+rVV10+U (eV) | Electron affinity (eV) |
| --- | --- | --- |
| (110) | 6.59 | 5.15 |

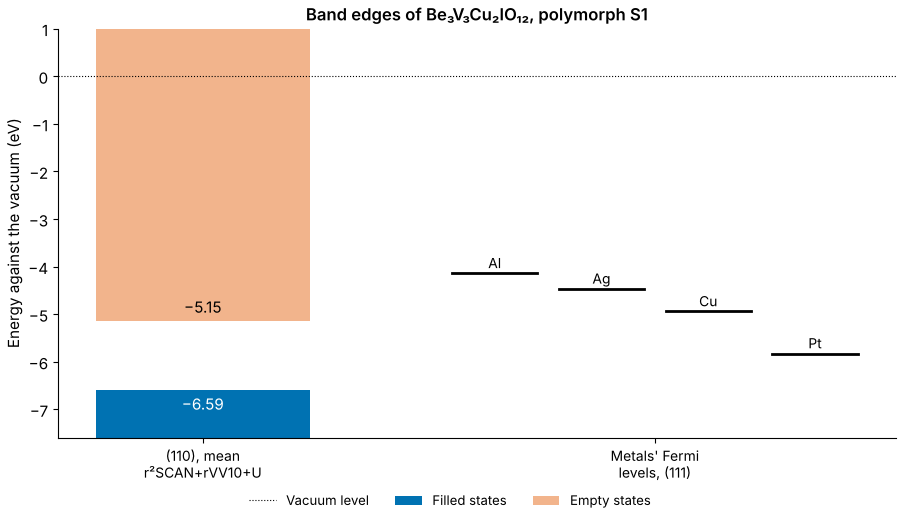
The band edges against the vacuum, face by face, beside the Fermi levels of metals as calculated in r²SCAN+rVV10. A mean is that of a slab's two unlike sides.

In r²SCAN+rVV10+U the (110) slab has a filled level 1.03 eV above the valence top, with 9% of it on the outer 13% of the atoms and an empty level 0.38 eV below the conduction bottom, with 12% of it on the outer 13% of the atoms.

By the Schottky–Mott rule a metal of work function Φ has a barrier of Φ less the affinity for electrons, and of the ionisation energy less Φ for holes. A negative barrier means that carriers spill in. Real interfaces have states of their own, which draw the barriers toward a common value. The metals' work functions come from (111) slabs, calculated in r²SCAN+rVV10 by the same method. For each, the Fermi level and the planar average were:

```
Al, 9 layers, 20×20×1 mesh

 E-fermi :   4.0038     XC(G=0):  -7.6679     alpha+bet : -9.9940

−14.64 8.146; −13.14 8.146; −11.64 8.032; −10.14 3.371; −8.64 −3.695; −7.14 −11.490; −5.64 3.044; −4.14 −6.661; −2.64 −9.401; −1.14 3.188; 0.36 −9.142; 1.86 −6.858; 3.36 3.047; 4.86 −11.383; 6.36 −4.547; 7.86 2.814; 9.36 −13.411; 10.86 7.278; 12.36 8.130; 13.86 8.147; 15.36 8.145
```

So Al has 8.146 − (4.004) = 4.14 eV.

```
Ag, 9 layers, 20×20×1 mesh

 E-fermi :   3.0705     XC(G=0):  -8.9833     alpha+bet : -6.3007

−15.12 7.538; −13.62 7.537; −12.12 7.489; −10.62 5.384; −9.12 −10.134; −7.62 −4.396; −6.12 2.654; −4.62 −13.264; −3.12 0.235; −1.62 −0.237; −0.12 −13.071; 1.38 2.918; 2.88 −5.026; 4.38 −9.917; 5.88 3.656; 7.38 −9.875; 8.88 −4.741; 10.38 3.585; 11.88 7.450; 13.38 7.536; 14.88 7.538
```

So Ag has 7.538 − (3.070) = 4.47 eV.

```
Cu, 10 layers, 22×22×1 mesh

 E-fermi :   1.7365     XC(G=0):  -9.4817     alpha+bet : -7.3724

−14.81 6.679; −13.31 6.674; −11.81 6.627; −10.31 4.255; −8.81 −5.879; −7.31 −8.695; −5.81 −1.137; −4.31 0.255; −2.81 −7.567; −1.31 −7.301; 0.19 0.661; 1.69 −1.623; 3.19 −9.003; 4.69 −5.147; 6.19 1.355; 7.69 −3.765; 9.19 −9.046; 10.69 5.743; 12.19 6.656; 13.69 6.675; 15.19 6.680
```

So Cu has 6.679 − (1.736) = 4.94 eV.

```
Pt, 9 layers, 20×20×1 mesh

 E-fermi :   4.3449     XC(G=0): -10.1580     alpha+bet : -9.2344

−14.69 10.172; −13.19 10.170; −11.69 10.127; −10.19 6.765; −8.69 −10.223; −7.19 −10.721; −5.69 3.965; −4.19 −12.144; −2.69 −10.215; −1.19 3.995; 0.31 −12.902; 1.81 −9.117; 3.31 3.831; 4.81 −13.684; 6.31 −8.427; 7.81 4.113; 9.31 −14.334; 10.81 9.616; 12.31 10.164; 13.81 10.171; 15.31 10.172
```

So Pt has 10.172 − (4.345) = 5.83 eV.

The barriers are those on (110), as the mean of its two sides, in r²SCAN+rVV10+U, whose ionisation energy is 6.59 eV and affinity 5.15 eV.

| Metal | Φ on (111) (eV) | Barrier for electrons (eV) | Barrier for holes (eV) |
| --- | --- | --- | --- |
| Al | 4.14 | −1.00 | 2.45 |
| Ag | 4.47 | −0.68 | 2.13 |
| Cu | 4.94 | −0.20 | 1.65 |
| Pt | 5.83 | 0.68 | 0.77 |

## Wall times

VASP, r²SCAN+rVV10+U: the crystal of 42 atoms on a 2×2×2 mesh took 10 minutes on a machine with 16 CPU cores.

## Result

On (110), the lowest of the faces that give band edges in DFT, the ionisation energy is 6.59 ± 0.35 eV and the electron affinity 5.15 ± 0.35 eV in r²SCAN+rVV10+U, with a gap of 1.45 eV. These are the means of its two unlike sides. The error in eV is 0.244 for the inner cores' scatter, 0.236 for the field inside and 0.095 for the last step of the relaxation, which combine as √(0.244² + 0.236² + 0.095²) = 0.353, and leaves out the functional's own.

By the Schottky–Mott rule, which ignores the interface's own states, the barrier for electrons from Al is none, and that for holes from Pt is 0.77 eV. Water's redox levels weren't simulated, so nothing is claimed about splitting it.

## Limits

The faces are clean and in vacuum. Water, adsorbates or another termination add dipoles, which would move these levels. Spin–orbit coupling is left out, and would move an edge that lies on a heavy element. An edge that lies in a shell with a U moves with that U, whose own error isn't in the bar, and multiplets are left out. There is no hybrid correction, since its run on the slab didn't finish.

## Warnings and later runs

These are from the report's output for this calculation, and apply here too.

The crystal's edges here are those of a k-mesh. Without U, the band structure's fine path finds a gap 0.04 eV, or 5%, narrower than its own mesh's, so this gap is probably too wide too, which the ± leaves out.
